# Powder patterns and thermal motion: Rb3Sb5Br28, polymorph S1

DFT here is VASP in r²SCAN+rVV10.

The nominal charges in Rb3Sb5Br28 are Rb +1, Sb +5 and Br -1.

The phonons here are calculated in the learned interatomic potential that was used for the structure search.

A powder pattern is how a laboratory would recognise the phase. The lines' places follow from the cell by Bragg's law, λ = 2d sin θ, and their strengths from the structure factor F = Σ f·exp(−2π² g·U·g)·exp(2πi g·r), summed over the atoms. Here g is the reciprocal vector of length 1/d, r an atom's place, U its tensor of mean square displacements, and f its scattering strength. For X-rays f starts at the atomic number and falls with sin θ/λ, and for neutrons it's a fixed length, which doesn't grow with the atomic number. Both come from standard tables for neutral, natural atoms. The wavelength is set to λ = 1.5406 Å (copper Kα₁) throughout.

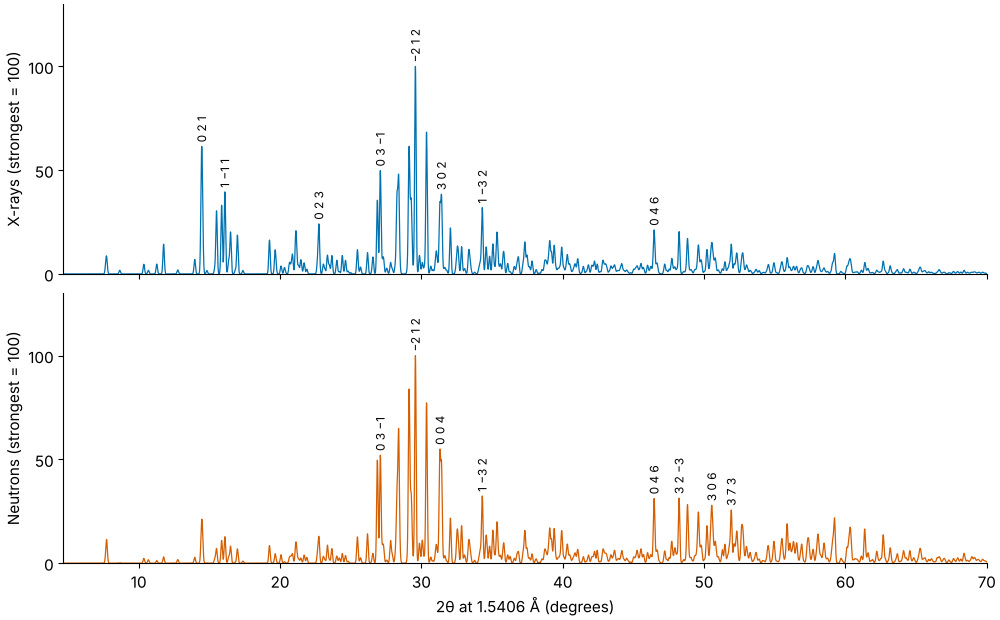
The calculated powder pattern of S1, for X-rays (top) and neutrons (bottom). Lines are given a full width of 0.12°, and some strong peaks are labelled, in the conventional cell of S1, by the reflection that adds the most at their top.

## Polymorph S1

DFT's static cell, in P1, has a = 9.081, b = 12.795 and c = 12.863 Å, with α = 64.0°, β = 70.1° and γ = 73.2°. The thermal strain comes from the learned potential's phonons in twelve strained cells. To first order it is the elastic compliance times Σ E·γ/V, where E is a mode's energy with its zero-point part, γ its Grüneisen tensor and V the volume. At 300 K that gives 1.65%, 1.40% and 1.75% along a, b and c. The cell then has a = 9.231, b = 12.973 and c = 13.088 Å, with α = 64.3°, β = 69.8° and γ = 72.6°, which is 4.7% larger in volume. The fractional coordinates are left as DFT's.

### Thermal motion

An atom of mass m has U = Σ E·e·e*/(m·ω²), averaged over the mesh's wave vectors and summed over the branches, where E is a mode's energy with its zero-point part and e the atom's part of its eigenvector. These come from the learned potential's harmonic phonons, on a mesh of 10×8×6. A finite mesh misses a little of the longest waves' motion. At 300 K the distinct sites have the following, in Å², with B = 8π²U for the mean.

| Element and Wyckoff letter | x | y | z | Least U | Middle | Greatest | Mean U | B |
| --- | --- | --- | --- | --- | --- | --- | --- | --- |
| Br a | 0.3051 | 0.3370 | 0.8450 | 0.0279 | 0.0540 | 0.0585 | 0.0468 | 3.69 |
| Br a | 0.2679 | 0.2862 | 0.3637 | 0.0306 | 0.0446 | 0.0689 | 0.0481 | 3.79 |
| Br a | 0.9896 | 0.8859 | 0.8449 | 0.0257 | 0.0311 | 0.0444 | 0.0337 | 2.66 |
| Br a | 0.3818 | 0.9555 | 0.6173 | 0.0226 | 0.0425 | 0.0613 | 0.0421 | 3.33 |
| Br a | 0.6621 | 0.6814 | 0.6488 | 0.0269 | 0.0391 | 0.0594 | 0.0418 | 3.30 |
| Br a | 0.2983 | 0.6297 | 0.8713 | 0.0238 | 0.0345 | 0.0549 | 0.0378 | 2.98 |
| Br a | 0.9535 | 0.1704 | 0.6316 | 0.0368 | 0.0470 | 0.0730 | 0.0523 | 4.13 |
| Br a | 0.4370 | 0.1743 | 0.1265 | 0.0238 | 0.0422 | 0.0517 | 0.0392 | 3.10 |
| Br a | 0.3255 | 0.9082 | 0.1571 | 0.0276 | 0.0326 | 0.0378 | 0.0327 | 2.58 |
| Br a | 0.2687 | 0.5911 | 0.6089 | 0.0375 | 0.0632 | 0.2655 | 0.1221 | 9.64 |
| Br a | 0.0428 | 0.4604 | 0.1498 | 0.0268 | 0.0425 | 0.0778 | 0.0490 | 3.87 |
| Br a | 0.5422 | 0.8533 | 0.3674 | 0.0265 | 0.0428 | 0.0583 | 0.0425 | 3.36 |
| Br a | 0.6672 | 0.1083 | 0.3476 | 0.0268 | 0.0352 | 0.0592 | 0.0404 | 3.19 |
| Br a | 0.1210 | 0.7388 | 0.1131 | 0.0202 | 0.0383 | 0.0518 | 0.0368 | 2.90 |
| Br a | 0.5461 | 0.3278 | 0.5289 | 0.0421 | 0.0584 | 0.0981 | 0.0662 | 5.23 |
| Br a | 0.6004 | 0.0593 | 0.8854 | 0.0222 | 0.0370 | 0.0600 | 0.0398 | 3.14 |
| Br a | 0.3584 | 0.5946 | 0.3098 | 0.0313 | 0.0575 | 0.0836 | 0.0574 | 4.54 |
| Br a | 0.9293 | 0.5014 | 0.4593 | 0.0324 | 0.0505 | 0.1416 | 0.0748 | 5.91 |
| Br a | 0.6749 | 0.3915 | 0.1577 | 0.0309 | 0.0645 | 0.1100 | 0.0684 | 5.40 |
| Br a | 0.4910 | 0.4956 | 0.0401 | 0.0323 | 0.0359 | 0.0580 | 0.0421 | 3.32 |
| Br a | 0.7869 | 0.9381 | 0.6290 | 0.0262 | 0.0423 | 0.0781 | 0.0489 | 3.86 |
| Br a | 0.9034 | 0.6144 | 0.8718 | 0.0219 | 0.0437 | 0.0505 | 0.0387 | 3.06 |
| Br a | 0.9475 | 0.8347 | 0.3801 | 0.0225 | 0.0471 | 0.0593 | 0.0430 | 3.39 |
| Br a | 0.7241 | 0.7210 | 0.1203 | 0.0236 | 0.0449 | 0.0592 | 0.0426 | 3.36 |
| Br a | 0.0355 | 0.1774 | 0.1210 | 0.0216 | 0.0462 | 0.0557 | 0.0411 | 3.25 |
| Br a | 0.6326 | 0.3678 | 0.8027 | 0.0422 | 0.0524 | 0.0662 | 0.0536 | 4.23 |
| Br a | 0.2003 | 0.0681 | 0.8782 | 0.0262 | 0.0404 | 0.0491 | 0.0386 | 3.04 |
| Br a | 0.8890 | 0.3724 | 0.8039 | 0.0392 | 0.0675 | 0.0876 | 0.0648 | 5.11 |
| Rb a | 0.5087 | 0.8010 | 0.9021 | 0.0367 | 0.0447 | 0.0492 | 0.0436 | 3.44 |
| Rb a | 0.1466 | 0.0257 | 0.4081 | 0.0481 | 0.0526 | 0.0830 | 0.0613 | 4.84 |
| Rb a | 0.8266 | 0.9950 | 0.0942 | 0.0389 | 0.0500 | 0.0603 | 0.0497 | 3.92 |
| Sb a | 0.3192 | 0.1232 | 0.0012 | 0.0213 | 0.0265 | 0.0296 | 0.0258 | 2.03 |
| Sb a | 0.1252 | 0.3286 | 0.5521 | 0.0321 | 0.0385 | 0.0740 | 0.0482 | 3.80 |
| Sb a | 0.0086 | 0.6687 | 0.9991 | 0.0207 | 0.0245 | 0.0269 | 0.0241 | 1.90 |
| Sb a | 0.6661 | 0.8947 | 0.5001 | 0.0205 | 0.0274 | 0.0298 | 0.0259 | 2.05 |
| Sb a | 0.5180 | 0.5498 | 0.4560 | 0.0337 | 0.0428 | 0.1170 | 0.0645 | 5.09 |

| T (K) | Mean U of Br | Mean U of Rb | Mean U of Sb |
| --- | --- | --- | --- |
| 0 | 0.0036 | 0.0042 | 0.0022 |
| 100 | 0.0169 | 0.0176 | 0.0128 |
| 200 | 0.0331 | 0.0345 | 0.0252 |
| 300 | 0.0495 | 0.0515 | 0.0377 |
| 400 | 0.0659 | 0.0686 | 0.0502 |
| 600 | 0.0987 | 0.1028 | 0.0752 |
| 900 | 0.1480 | 0.1541 | 0.1128 |

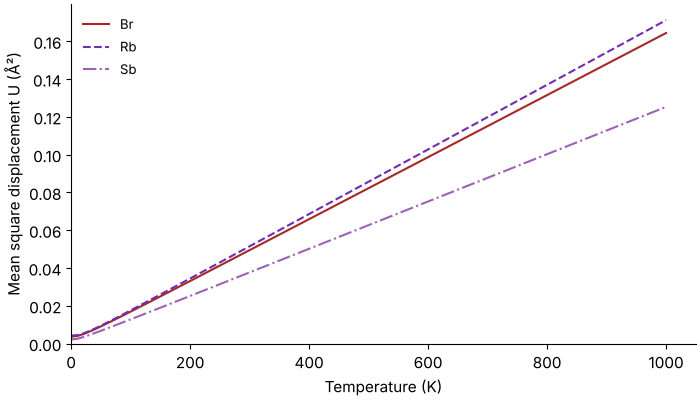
The harmonic mean square displacement along one direction in S1, averaged over directions and over each element's atoms. What remains at 0 K is zero-point motion.

### The strongest X-ray line, worked through

For −2 1 2, d = 3.0178 Å, so 2θ = 29.58° and sin θ/λ = 0.1657 per Å. Each element's sum is over its atoms in the calculated cell of 36, and holds their phases and thermal factors.

| Element | f (electrons) | Sum, real part | Imaginary part |
| --- | --- | --- | --- |
| Br | 29.34 | −16.699 | −3.676 |
| Rb | 30.96 | −2.521 | −0.916 |
| Sb | 43.06 | −2.714 | 0.147 |

Adding f times each sum gives |F| = 697.0 electrons. The line's strength is |F|² times the number of equivalent reflections, 2, times the Lorentz and polarisation factor (1 + cos²2θ)/(sin²θ·cos θ) = 27.9. Neutrons have the same form without the factor 1 + cos²2θ.

### Lines

From 2θ = 3.1° to 70°, 443 distinct reflections reach 1% of the strongest for X-rays or for neutrons. These are the 150 strongest. Reflections that overlap are listed apart.

| h k l | d (Å) | 2θ (°) | Equivalents | X-ray F (electrons) | X-ray strength (strongest = 100) | Neutron F (fm) | Neutron strength (strongest = 100) |
| --- | --- | --- | --- | --- | --- | --- | --- |
| 0 0 1 | 11.4192 | 7.74 | 2 | 45.3 | 6.6 | 12.8 | 10.1 |
| 1 0 0 | 8.5273 | 10.37 | 2 | 51.6 | 4.8 | 8.2 | 2.3 |
| 1 0 1 | 7.8384 | 11.28 | 2 | 56.7 | 4.9 | 6.5 | 1.2 |
| 1 1 0 | 7.5165 | 11.76 | 2 | 102.6 | 14.6 | 10.7 | 3.1 |
| 1 −1 0 | 6.3364 | 13.97 | 2 | 85.5 | 7.1 | 12.2 | 2.9 |
| 1 0 −1 | 6.1353 | 14.43 | 2 | 123.8 | 14.0 | 16.7 | 5.0 |
| 0 2 1 | 6.1253 | 14.45 | 2 | 193.8 | 34.3 | 23.9 | 10.2 |
| 1 1 2 | 6.1010 | 14.51 | 2 | 171.5 | 26.6 | 24.5 | 10.7 |
| 0 0 2 | 5.7096 | 15.51 | 2 | 197.6 | 30.8 | 21.3 | 7.1 |
| −1 1 1 | 5.5805 | 15.87 | 2 | 211.5 | 33.7 | 27.2 | 11.1 |
| 1 −1 1 | 5.5015 | 16.10 | 2 | 234.7 | 40.3 | 29.8 | 12.9 |
| 1 0 2 | 5.4124 | 16.36 | 2 | 93.1 | 6.1 | 14.7 | 3.0 |
| 1 2 2 | 5.3686 | 16.50 | 2 | 171.5 | 20.4 | 24.4 | 8.2 |
| 1 2 0 | 5.2165 | 16.98 | 2 | 170.3 | 19.0 | 23.1 | 6.9 |
| 2 1 1 | 4.6067 | 19.25 | 2 | 181.1 | 16.6 | 28.9 | 8.5 |
| 0 2 −1 | 4.5133 | 19.65 | 2 | 152.5 | 11.3 | 21.1 | 4.3 |
| 1 −2 0 | 4.4211 | 20.07 | 2 | 91.7 | 3.9 | 20.9 | 4.1 |
| 2 1 2 | 4.2943 | 20.67 | 2 | 107.9 | 5.1 | 17.2 | 2.6 |
| 2 1 0 | 4.2504 | 20.88 | 2 | 140.0 | 8.4 | 21.2 | 3.9 |
| 1 −1 2 | 4.2067 | 21.10 | 2 | 127.6 | 6.8 | 21.4 | 3.9 |
| 1 3 1 | 4.2035 | 21.12 | 2 | 171.4 | 12.3 | 23.5 | 4.7 |
| 2 2 1 | 4.1901 | 21.19 | 2 | 114.9 | 5.5 | 21.9 | 4.1 |
| 2 2 2 | 4.1361 | 21.47 | 2 | 125.2 | 6.3 | 16.8 | 2.3 |
| 0 1 3 | 4.0913 | 21.70 | 2 | 117.4 | 5.5 | 22.1 | 4.0 |
| 0 2 3 | 3.9054 | 22.75 | 2 | 255.3 | 23.3 | 40.4 | 12.0 |
| 1 0 3 | 3.8537 | 23.06 | 2 | 115.0 | 4.6 | 21.0 | 3.2 |
| 0 0 3 | 3.8064 | 23.35 | 2 | 163.5 | 9.1 | 35.3 | 8.7 |
| 2 2 0 | 3.7583 | 23.65 | 2 | 103.9 | 3.6 | 24.5 | 4.1 |
| 1 3 0 | 3.7556 | 23.67 | 2 | 129.6 | 5.5 | 21.2 | 3.1 |
| 2 0 −1 | 3.7020 | 24.02 | 2 | 136.7 | 6.0 | 20.7 | 2.8 |
| 2 2 3 | 3.6445 | 24.40 | 2 | 170.9 | 9.0 | 27.0 | 4.7 |
| 2 1 3 | 3.6114 | 24.63 | 2 | 148.4 | 6.7 | 24.2 | 3.7 |
| 2 3 1 | 3.4944 | 25.47 | 2 | 191.7 | 10.4 | 44.9 | 12.0 |
| 0 3 3 | 3.4003 | 26.19 | 2 | 198.1 | 10.5 | 50.4 | 14.3 |
| 2 3 3 | 3.3519 | 26.57 | 2 | 177.8 | 8.2 | 28.8 | 4.6 |
| 2 −1 2 | 3.3135 | 26.89 | 2 | 378.5 | 36.1 | 96.8 | 50.1 |
| 0 3 −1 | 3.2888 | 27.09 | 2 | 399.3 | 39.6 | 78.1 | 32.2 |
| −1 1 3 | 3.2874 | 27.10 | 2 | 208.5 | 10.8 | 57.0 | 17.2 |
| 0 1 −3 | 3.2721 | 27.23 | 2 | 120.9 | 3.6 | 30.4 | 4.8 |
| 1 −2 2 | 3.2619 | 27.32 | 2 | 149.0 | 5.4 | 31.1 | 5.0 |
| 1 1 4 | 3.2045 | 27.82 | 2 | 153.0 | 5.5 | 46.3 | 10.8 |
| 1 0 −3 | 3.1910 | 27.94 | 2 | 100.5 | 2.3 | 28.1 | 3.9 |
| 1 3 −1 | 3.1537 | 28.28 | 2 | 397.2 | 35.7 | 80.0 | 31.1 |
| 2 3 0 | 3.1412 | 28.39 | 2 | 448.6 | 45.2 | 113.6 | 62.2 |
| 2 0 −2 | 3.0676 | 29.09 | 2 | 142.3 | 4.3 | 25.1 | 2.9 |
| 1 4 3 | 3.0654 | 29.11 | 2 | 178.5 | 6.8 | 50.8 | 11.9 |
| 0 4 2 | 3.0627 | 29.13 | 2 | 492.4 | 51.5 | 123.5 | 70.1 |
| 2 2 4 | 3.0505 | 29.25 | 2 | 332.2 | 23.3 | 64.9 | 19.2 |
| 0 1 4 | 3.0455 | 29.30 | 2 | 255.4 | 13.7 | 56.7 | 14.6 |
| 0 2 4 | 3.0425 | 29.33 | 2 | 145.7 | 4.4 | 29.9 | 4.1 |
| −2 1 2 | 3.0178 | 29.58 | 2 | 697.0 | 100.0 | 149.6 | 100.0 |
| 1 −3 1 | 2.9898 | 29.86 | 2 | 201.3 | 8.2 | 45.7 | 9.1 |
| 3 2 1 | 2.9700 | 30.06 | 2 | 167.7 | 5.6 | 50.7 | 11.1 |
| 2 3 4 | 2.9416 | 30.36 | 2 | 590.9 | 68.0 | 132.7 | 74.9 |
| 0 4 0 | 2.8770 | 31.06 | 2 | 224.0 | 9.3 | 42.7 | 7.4 |
| 0 4 3 | 2.8569 | 31.28 | 2 | 157.9 | 4.6 | 40.9 | 6.7 |
| 0 0 4 | 2.8548 | 31.31 | 2 | 388.1 | 27.4 | 105.8 | 44.9 |
| 3 0 2 | 2.8447 | 31.42 | 2 | 388.5 | 27.3 | 95.7 | 36.5 |
| 3 0 0 | 2.8424 | 31.45 | 2 | 203.0 | 7.4 | 43.7 | 7.6 |
| −2 2 2 | 2.7903 | 32.05 | 2 | 360.8 | 22.5 | 75.6 | 21.9 |
| 2 −2 2 | 2.7508 | 32.52 | 2 | 216.5 | 7.9 | 54.9 | 11.3 |
| 0 2 −3 | 2.7433 | 32.62 | 2 | 211.8 | 7.5 | 43.4 | 7.0 |
| 3 3 1 | 2.7247 | 32.84 | 2 | 285.3 | 13.4 | 70.5 | 18.2 |
| 2 4 4 | 2.6843 | 33.35 | 2 | 242.7 | 9.4 | 47.7 | 8.1 |
| −1 4 1 | 2.6788 | 33.42 | 2 | 166.0 | 4.4 | 37.6 | 5.0 |
| 1 −3 2 | 2.6121 | 34.30 | 2 | 421.3 | 26.5 | 88.4 | 26.4 |
| 3 0 −1 | 2.6093 | 34.34 | 2 | 200.3 | 6.0 | 40.5 | 5.5 |
| 1 5 2 | 2.5924 | 34.57 | 2 | 194.7 | 5.6 | 37.9 | 4.8 |
| 1 −4 0 | 2.5908 | 34.59 | 2 | 190.8 | 5.3 | 42.4 | 6.0 |
| 0 4 −1 | 2.5741 | 34.83 | 2 | 244.9 | 8.7 | 50.1 | 8.3 |
| −2 1 3 | 2.5580 | 35.05 | 2 | 204.1 | 5.9 | 42.0 | 5.7 |
| 3 3 4 | 2.5570 | 35.06 | 2 | 155.8 | 3.5 | 37.4 | 4.5 |
| 1 4 −1 | 2.5367 | 35.36 | 2 | 327.5 | 15.0 | 69.3 | 15.4 |
| 2 3 5 | 2.5200 | 35.60 | 2 | 181.3 | 4.5 | 32.9 | 3.4 |
| 3 1 4 | 2.5076 | 35.78 | 2 | 181.5 | 4.5 | 31.8 | 3.2 |
| −3 1 1 | 2.5029 | 35.85 | 2 | 230.5 | 7.2 | 45.9 | 6.6 |
| 2 5 3 | 2.4864 | 36.09 | 2 | 178.6 | 4.3 | 31.5 | 3.1 |
| 2 1 5 | 2.4429 | 36.76 | 2 | 190.5 | 4.7 | 35.8 | 3.8 |
| −1 3 4 | 2.4362 | 36.86 | 2 | 242.6 | 7.5 | 41.4 | 5.1 |
| 3 4 4 | 2.4074 | 37.32 | 2 | 334.9 | 13.9 | 71.1 | 14.7 |
| 2 −1 4 | 2.3991 | 37.46 | 2 | 203.3 | 5.1 | 37.5 | 4.0 |
| 2 5 1 | 2.3764 | 37.83 | 2 | 220.5 | 5.9 | 37.4 | 4.0 |
| 3 0 −2 | 2.3230 | 38.73 | 2 | 224.0 | 5.7 | 46.8 | 5.9 |
| 2 3 −2 | 2.3171 | 38.83 | 2 | 218.4 | 5.4 | 40.4 | 4.4 |
| −3 2 1 | 2.3095 | 38.97 | 2 | 192.1 | 4.2 | 40.2 | 4.3 |
| 4 2 2 | 2.3033 | 39.08 | 2 | 333.6 | 12.5 | 72.9 | 14.2 |
| 3 3 5 | 2.2960 | 39.21 | 2 | 298.7 | 9.9 | 64.0 | 10.9 |
| 4 1 2 | 2.2853 | 39.40 | 2 | 345.6 | 13.2 | 77.8 | 15.9 |
| 0 4 −2 | 2.2567 | 39.92 | 2 | 302.4 | 9.8 | 68.2 | 11.9 |
| −2 4 1 | 2.2351 | 40.32 | 2 | 272.4 | 7.8 | 53.7 | 7.3 |
| 1 −1 5 | 2.1371 | 42.25 | 2 | 234.5 | 5.2 | 46.7 | 5.1 |
| 2 6 3 | 2.1283 | 42.44 | 2 | 199.5 | 3.7 | 48.8 | 5.5 |
| 3 0 5 | 2.0485 | 44.18 | 2 | 204.4 | 3.6 | 45.9 | 4.5 |
| 4 3 5 | 2.0023 | 45.25 | 2 | 192.5 | 3.0 | 49.0 | 4.9 |
| 3 6 3 | 1.9902 | 45.54 | 2 | 219.7 | 3.8 | 50.9 | 5.3 |
| 0 4 6 | 1.9527 | 46.47 | 2 | 494.6 | 18.6 | 119.8 | 28.2 |
| 3 1 6 | 1.9234 | 47.22 | 2 | 227.0 | 3.8 | 48.7 | 4.5 |
| 0 5 −2 | 1.9051 | 47.70 | 2 | 288.0 | 5.9 | 67.5 | 8.6 |
| 0 2 −5 | 1.8965 | 47.93 | 2 | 203.5 | 2.9 | 59.7 | 6.6 |
| 3 2 −3 | 1.8853 | 48.23 | 2 | 535.5 | 20.1 | 128.2 | 30.3 |
| 3 −4 0 | 1.8640 | 48.82 | 2 | 471.9 | 15.2 | 115.9 | 24.3 |
| −3 4 1 | 1.8618 | 48.88 | 2 | 223.1 | 3.4 | 57.0 | 5.9 |
| 0 5 6 | 1.8363 | 49.60 | 2 | 404.1 | 10.7 | 102.9 | 18.7 |
| 5 3 2 | 1.8158 | 50.20 | 2 | 353.2 | 8.0 | 84.6 | 12.4 |
| 2 7 2 | 1.8074 | 50.45 | 2 | 320.8 | 6.5 | 75.1 | 9.7 |
| 4 2 6 | 1.8057 | 50.50 | 2 | 170.4 | 1.8 | 57.4 | 5.6 |
| 3 0 6 | 1.8041 | 50.55 | 2 | 413.3 | 10.7 | 104.8 | 18.7 |
| 5 1 3 | 1.8008 | 50.65 | 2 | 299.0 | 5.6 | 67.0 | 7.6 |
| 5 1 1 | 1.7970 | 50.77 | 2 | 235.1 | 3.4 | 49.4 | 4.1 |
| 4 2 −2 | 1.7798 | 51.29 | 2 | 157.4 | 1.5 | 53.4 | 4.7 |
| 2 −1 6 | 1.7740 | 51.47 | 2 | 300.0 | 5.4 | 71.1 | 8.4 |
| 3 7 3 | 1.7595 | 51.93 | 2 | 466.4 | 12.9 | 118.6 | 23.0 |
| 3 3 −3 | 1.7538 | 52.11 | 2 | 260.4 | 4.0 | 68.6 | 7.6 |
| 0 2 7 | 1.7476 | 52.31 | 2 | 311.6 | 5.6 | 72.7 | 8.5 |
| 4 −3 0 | 1.7375 | 52.63 | 2 | 205.7 | 2.4 | 62.2 | 6.2 |
| −2 5 4 | 1.7369 | 52.65 | 2 | 265.3 | 4.0 | 75.6 | 9.1 |
| 2 3 −4 | 1.7342 | 52.74 | 2 | 348.5 | 6.9 | 81.3 | 10.5 |
| 2 6 −1 | 1.7272 | 52.97 | 2 | 180.6 | 1.8 | 53.4 | 4.5 |
| 0 7 1 | 1.7191 | 53.24 | 2 | 158.1 | 1.4 | 53.8 | 4.5 |
| 2 7 6 | 1.6824 | 54.50 | 2 | 149.6 | 1.2 | 52.7 | 4.2 |
| 4 −2 4 | 1.6568 | 55.41 | 2 | 228.3 | 2.7 | 53.6 | 4.2 |
| 0 7 5 | 1.6544 | 55.50 | 2 | 264.6 | 3.6 | 67.9 | 6.8 |
| 5 −1 0 | 1.6454 | 55.83 | 2 | 199.3 | 2.0 | 67.2 | 6.6 |
| 2 −6 0 | 1.6438 | 55.89 | 2 | 306.7 | 4.7 | 77.8 | 8.8 |
| 5 1 −1 | 1.6388 | 56.07 | 2 | 174.7 | 1.5 | 61.4 | 5.4 |
| −2 1 6 | 1.6353 | 56.20 | 2 | 145.4 | 1.0 | 53.0 | 4.0 |
| 2 3 8 | 1.6326 | 56.31 | 2 | 222.2 | 2.4 | 71.9 | 7.4 |
| 5 3 6 | 1.6255 | 56.57 | 2 | 132.1 | 0.8 | 55.3 | 4.4 |
| 3 6 −1 | 1.6064 | 57.31 | 2 | 211.6 | 2.1 | 67.9 | 6.4 |
| −3 2 5 | 1.6046 | 57.38 | 2 | 221.4 | 2.3 | 74.1 | 7.6 |
| 5 5 1 | 1.5883 | 58.02 | 2 | 276.7 | 3.5 | 76.7 | 8.0 |
| −1 1 7 | 1.5862 | 58.11 | 2 | 235.0 | 2.5 | 62.1 | 5.3 |
| 5 6 5 | 1.5765 | 58.50 | 2 | 189.3 | 1.6 | 68.5 | 6.3 |
| 1 8 5 | 1.5621 | 59.09 | 2 | 286.3 | 3.6 | 69.9 | 6.5 |
| 3 7 7 | 1.5599 | 59.18 | 2 | 191.4 | 1.6 | 66.0 | 5.8 |
| 5 −1 4 | 1.5587 | 59.23 | 2 | 395.0 | 6.8 | 105.7 | 14.8 |
| 1 1 8 | 1.5385 | 60.09 | 2 | 251.9 | 2.7 | 65.3 | 5.5 |
| 6 2 3 | 1.5343 | 60.27 | 2 | 239.2 | 2.4 | 61.5 | 4.9 |
| 1 0 −7 | 1.5330 | 60.33 | 2 | 273.6 | 3.2 | 68.7 | 6.1 |
| 0 8 4 | 1.5313 | 60.40 | 2 | 236.2 | 2.3 | 62.0 | 4.9 |
| 3 −4 4 | 1.5101 | 61.34 | 2 | 167.7 | 1.1 | 62.3 | 4.9 |
| 1 −3 6 | 1.5098 | 61.35 | 2 | 175.3 | 1.2 | 58.4 | 4.3 |
| 0 6 −3 | 1.5044 | 61.60 | 2 | 224.3 | 2.0 | 58.3 | 4.2 |
| 1 4 −5 | 1.4911 | 62.21 | 2 | 163.2 | 1.0 | 57.1 | 4.0 |
| 5 6 1 | 1.4812 | 62.67 | 2 | 389.2 | 5.9 | 103.8 | 13.1 |
| 4 6 8 | 1.4708 | 63.17 | 2 | 297.3 | 3.4 | 74.4 | 6.7 |
| −4 3 4 | 1.4603 | 63.67 | 2 | 219.8 | 1.8 | 58.7 | 4.1 |
| 5 −2 4 | 1.4514 | 64.11 | 2 | 232.2 | 2.0 | 63.6 | 4.8 |
| 3 7 −1 | 1.4427 | 64.54 | 2 | 163.5 | 1.0 | 59.8 | 4.2 |
| 0 0 8 | 1.4274 | 65.32 | 2 | 232.2 | 1.9 | 63.7 | 4.7 |

## Limits

As a test, six supercells were drawn from the harmonic phonons' own distribution of displacements, with zero-point motion. This is the rms force that the harmonic constants miss in them, as a share of the whole, at the first of 100, 300 and 600 K where it passes 40%. The test's supercell is smaller than the phonons', and has harmonic constants of its own. A large share need not shift an element's mean frequency much.

| T (K) | All atoms of S1 | Br | Rb | Sb |
| --- | --- | --- | --- | --- |
| 300 | 43% | 46% | 53% | 36% |

Texture, absorption, anomalous scattering and diffuse scattering are left out. In S1 43% of the rms force at 300 K isn't harmonic, so its values at that temperature and above are rough. No separate long-range electric term is added to the phonons, so the splitting of longitudinal from transverse optical modes is missing at Γ and rough near it.
